# Absorption with the atoms in motion: Ba12Zr2Ti2Si3Ge3Pb2O36, polymorph F1

The nominal charges in Ba12Zr2Ti2Si3Ge3Pb2O36 are Ba +2, Zr +4, Ti +4, Si +4, Ge +4, Pb +4 and O -2.

## Absorption with the atoms in motion, of Ba12Zr2Ti2Si3Ge3Pb2O36 in polymorph F1

Structure: F1-1 (P1), 60 atoms; these results are for that ordering alone

Displacing a supercell's atoms lets light drive transitions that the static crystal forbids, by momentum or by symmetry, and it shifts and smears the allowed ones. So the independent-particle spectrum of the main supercell of 60 atoms, from the calculation of the gap against temperature, is compared at rest and as displaced for 300 K. Each is VASP's, in r²SCAN+rVV10 at the held density, on a 3×3×3 mesh of 14 distinct wave vectors, with Gaussians of 0.1 eV. It is used up to 6.69 eV, within which the empty bands cover every transition. The density comes from one wave vector and the mesh need not have the crystal's symmetry, so directions that should be alike can differ a little.

### At rest

The least gap on the mesh is 2.6890 eV. VASP printed these diagonal components:

```
  frequency dependent IMAGINARY DIELECTRIC FUNCTION (independent particle, no local field effects) density-density
     E(ev)      X         Y         Z
    1.500000    0.000000    0.000000    0.000000
    1.600000    0.000000    0.000000    0.000000
    1.700000    0.000000    0.000000    0.000000
    1.800000    0.000000    0.000000    0.000000
    1.900000    0.000000    0.000000    0.000000
    2.000000    0.000000    0.000000    0.000000
    2.100000    0.000000    0.000000    0.000000
    2.200000    0.000000    0.000000    0.000000
    2.300000    0.000000    0.000000    0.000000
    2.400000    0.000000    0.000000    0.000000
    2.500000    0.000003    0.000010    0.000005
    2.600000    0.000314    0.000471    0.000329
    2.700000    0.008054    0.008341    0.007056
    2.800000    0.052279    0.045874    0.047939
    2.900000    0.136164    0.118148    0.138442
    3.000000    0.260481    0.250030    0.250832
    3.100000    0.431472    0.380320    0.330470
    3.200000    0.472793    0.451180    0.403025
    3.300000    0.422691    0.494009    0.512232
    3.400000    0.561002    0.589540    0.672709
    3.500000    0.833664    0.662560    0.747585
    3.600000    1.016665    0.652457    0.833648
    3.700000    1.375653    0.758115    1.015293
    3.800000    1.420964    0.883498    1.165119
    3.900000    1.462589    0.884240    1.017469
    4.000000    1.179035    0.838990    0.757718
    4.100000    0.851006    0.821834    0.656592
    4.200000    0.613132    0.849267    0.604084
    4.300000    0.496876    0.702785    0.665682
    4.400000    0.490132    0.618640    0.508125
    4.500000    0.535810    0.676764    0.458864
    4.600000    0.796569    1.033594    0.645238
    4.700000    1.079892    1.601626    0.708601
    4.800000    1.008686    1.338534    0.769645
    4.900000    0.982389    1.003776    0.916660
    5.000000    1.088954    0.986855    1.045376
    5.100000    1.330411    1.333636    1.189631
    5.200000    1.748610    2.075746    1.410843
    5.300000    2.087746    2.496413    1.608315
    5.400000    2.449711    2.725583    1.864716
    5.500000    2.902447    2.948731    2.172922
    5.600000    3.024151    2.986180    2.359518
    5.700000    2.938776    2.820850    2.465264
    5.800000    3.038394    2.575735    2.793766
    5.900000    3.309429    2.789233    3.014925
    6.000000    3.614046    3.134327    3.111719
    6.100000    3.526178    3.604545    3.280781
    6.200000    3.550779    4.106129    3.911187
    6.300000    3.759161    4.411026    4.770574
    6.400000    4.083090    4.617526    4.925154
    6.500000    3.886600    4.236146    4.020893
    6.600000    3.583367    3.863180    3.454961
```

### At 300 K, pattern 1, forward

The least gap on the mesh is 2.3752 eV. VASP printed these diagonal components:

```
  frequency dependent IMAGINARY DIELECTRIC FUNCTION (independent particle, no local field effects) density-density
     E(ev)      X         Y         Z
    1.500000    0.000000    0.000000    0.000000
    1.600000    0.000000    0.000000    0.000000
    1.700000    0.000000    0.000000    0.000000
    1.800000    0.000000    0.000000    0.000000
    1.900000    0.000000    0.000000    0.000000
    2.000000    0.000000    0.000000    0.000000
    2.100000    0.000000    0.000000    0.000001
    2.200000    0.000057    0.000110    0.000148
    2.300000    0.002706    0.004568    0.004483
    2.400000    0.032905    0.045542    0.026575
    2.500000    0.121031    0.121221    0.043492
    2.600000    0.131869    0.112291    0.050550
    2.700000    0.197006    0.203354    0.164406
    2.800000    0.411179    0.383238    0.383154
    2.900000    0.514309    0.397829    0.514414
    3.000000    0.615164    0.390105    0.536415
    3.100000    0.642617    0.426067    0.574866
    3.200000    0.686811    0.474417    0.578650
    3.300000    0.695117    0.451444    0.510902
    3.400000    0.752508    0.442766    0.522840
    3.500000    0.963294    0.573701    0.572934
    3.600000    1.197965    0.675282    0.679929
    3.700000    1.349446    0.725344    0.737793
    3.800000    1.261776    0.782691    0.727749
    3.900000    1.074294    0.836020    0.773034
    4.000000    0.948102    0.986735    0.774094
    4.100000    0.807131    1.025722    0.625659
    4.200000    0.794124    0.918757    0.504216
    4.300000    0.745465    0.815015    0.571693
    4.400000    0.768995    0.938382    0.730496
    4.500000    0.964350    1.288062    0.879367
    4.600000    1.094452    1.578180    1.005395
    4.700000    1.215884    1.574318    1.122800
    4.800000    1.351775    1.485402    1.274987
    4.900000    1.532639    1.545928    1.439846
    5.000000    1.720823    1.764676    1.668899
    5.100000    1.755057    2.016110    1.844739
    5.200000    1.796062    2.263867    1.799148
    5.300000    2.186452    2.414099    1.850520
    5.400000    2.735835    2.670148    2.018713
    5.500000    3.158714    2.674941    2.234884
    5.600000    3.315833    2.635463    2.291345
    5.700000    3.386806    2.767618    2.373184
    5.800000    3.508424    2.956100    2.724301
    5.900000    3.333478    3.069033    3.061865
    6.000000    3.156363    3.042307    3.259306
    6.100000    3.387159    3.280054    3.806728
    6.200000    3.251602    3.559625    4.035989
    6.300000    3.464830    3.784872    4.145338
    6.400000    4.088794    4.202805    4.190448
    6.500000    3.785012    4.417820    4.024050
    6.600000    3.385795    4.240986    3.809924
```

### At 300 K, pattern 1, reversed

The least gap on the mesh is 2.2005 eV. VASP printed these diagonal components:

```
  frequency dependent IMAGINARY DIELECTRIC FUNCTION (independent particle, no local field effects) density-density
     E(ev)      X         Y         Z
    1.500000    0.000000    0.000000    0.000000
    1.600000    0.000000    0.000000    0.000000
    1.700000    0.000000    0.000000    0.000000
    1.800000    0.000000    0.000000    0.000000
    1.900000    0.000000    0.000000    0.000000
    2.000000    0.000020    0.000022    0.000048
    2.100000    0.001074    0.001365    0.002839
    2.200000    0.011805    0.017875    0.031760
    2.300000    0.045059    0.071385    0.107626
    2.400000    0.087898    0.117968    0.165680
    2.500000    0.102666    0.137614    0.164879
    2.600000    0.149261    0.170489    0.213295
    2.700000    0.238123    0.217583    0.219964
    2.800000    0.318205    0.317171    0.291141
    2.900000    0.399876    0.393704    0.349390
    3.000000    0.412562    0.365477    0.349214
    3.100000    0.383766    0.380830    0.432127
    3.200000    0.482958    0.501814    0.616487
    3.300000    0.606623    0.643757    0.783979
    3.400000    0.686809    0.705287    0.847475
    3.500000    0.799779    0.736465    0.892371
    3.600000    1.015520    0.869925    0.953703
    3.700000    1.192348    0.962253    0.986582
    3.800000    1.109483    0.930616    0.907959
    3.900000    0.995689    0.904195    0.786514
    4.000000    0.843319    0.905093    0.692294
    4.100000    0.839865    0.940930    0.597009
    4.200000    0.893595    1.035383    0.639495
    4.300000    0.895420    1.113992    0.760093
    4.400000    0.879458    1.113465    0.859134
    4.500000    0.849521    0.934857    0.900039
    4.600000    0.806934    0.941670    0.951624
    4.700000    0.762375    1.137308    1.013405
    4.800000    0.885764    1.261414    1.033021
    4.900000    1.209473    1.461875    1.028433
    5.000000    1.604726    1.721746    1.061671
    5.100000    1.801362    1.988245    1.362580
    5.200000    1.937774    2.327540    1.800350
    5.300000    2.088856    2.579863    1.867913
    5.400000    2.256695    2.845688    1.932288
    5.500000    2.374780    3.028284    2.173850
    5.600000    2.480965    2.967061    2.222970
    5.700000    2.757611    3.086187    2.447480
    5.800000    2.930496    3.134056    2.745445
    5.900000    2.936352    3.074266    3.019652
    6.000000    3.166149    3.128064    3.251209
    6.100000    3.318015    3.242440    3.373363
    6.200000    3.465104    3.309982    3.669096
    6.300000    3.635542    3.642367    3.869962
    6.400000    3.816978    4.103928    3.956821
    6.500000    3.833102    4.314494    3.918115
    6.600000    3.773018    4.384344    3.712828
```

### At 300 K, pattern 2, forward

The least gap on the mesh is 2.2957 eV. VASP printed these diagonal components:

```
  frequency dependent IMAGINARY DIELECTRIC FUNCTION (independent particle, no local field effects) density-density
     E(ev)      X         Y         Z
    1.500000    0.000000    0.000000    0.000000
    1.600000    0.000000    0.000000    0.000000
    1.700000    0.000000    0.000000    0.000000
    1.800000    0.000000    0.000000    0.000000
    1.900000    0.000000    0.000000    0.000000
    2.000000    0.000000    0.000001    0.000002
    2.100000    0.000149    0.000351    0.000551
    2.200000    0.008480    0.016715    0.025746
    2.300000    0.074467    0.149530    0.204288
    2.400000    0.113312    0.313235    0.340450
    2.500000    0.075350    0.235928    0.239849
    2.600000    0.098840    0.195876    0.266044
    2.700000    0.131739    0.217030    0.348766
    2.800000    0.189945    0.292839    0.438954
    2.900000    0.305688    0.330991    0.536941
    3.000000    0.503375    0.369272    0.540524
    3.100000    0.676786    0.387676    0.483826
    3.200000    0.866187    0.469580    0.530268
    3.300000    0.844087    0.489602    0.530975
    3.400000    0.923765    0.595303    0.682396
    3.500000    1.131746    0.667447    0.801320
    3.600000    1.059899    0.633068    0.856260
    3.700000    0.877772    0.611294    0.831829
    3.800000    0.837799    0.596029    0.742754
    3.900000    0.804104    0.649094    0.694822
    4.000000    0.791460    0.730692    0.689147
    4.100000    0.707289    0.694448    0.607044
    4.200000    0.665839    0.818692    0.591702
    4.300000    0.782368    0.994183    0.670226
    4.400000    0.842075    0.979154    0.755908
    4.500000    0.957415    1.180247    0.882050
    4.600000    0.981820    1.438643    1.015896
    4.700000    1.153221    1.588262    1.073245
    4.800000    1.358265    1.579593    1.168114
    4.900000    1.518386    1.763604    1.247785
    5.000000    1.751376    2.006055    1.428076
    5.100000    1.853388    2.075778    1.724131
    5.200000    2.062953    2.147660    1.994157
    5.300000    2.215488    2.274435    2.118886
    5.400000    2.373779    2.647281    2.240264
    5.500000    2.555359    2.819098    2.513783
    5.600000    2.641453    2.796175    2.818045
    5.700000    2.817968    2.956167    2.881641
    5.800000    3.070818    2.847007    3.085776
    5.900000    3.296979    2.912577    3.307766
    6.000000    3.300844    2.989950    3.093571
    6.100000    3.258328    3.018270    2.869975
    6.200000    3.153525    3.171342    3.070103
    6.300000    3.059637    3.326375    3.355259
    6.400000    3.101271    3.622830    3.495238
    6.500000    3.221674    3.871662    3.480171
    6.600000    3.288654    3.893622    3.634210
```

### At 300 K, pattern 2, reversed

The least gap on the mesh is 2.1460 eV. VASP printed these diagonal components:

```
  frequency dependent IMAGINARY DIELECTRIC FUNCTION (independent particle, no local field effects) density-density
     E(ev)      X         Y         Z
    1.500000    0.000000    0.000000    0.000000
    1.600000    0.000000    0.000000    0.000000
    1.700000    0.000000    0.000000    0.000000
    1.800000    0.000000    0.000000    0.000000
    1.900000    0.000011    0.000008    0.000006
    2.000000    0.001181    0.000935    0.000716
    2.100000    0.021060    0.016248    0.013260
    2.200000    0.058093    0.041690    0.037182
    2.300000    0.025133    0.018468    0.021742
    2.400000    0.019056    0.039165    0.053151
    2.500000    0.081623    0.233314    0.240664
    2.600000    0.148995    0.388654    0.439955
    2.700000    0.161256    0.294936    0.307255
    2.800000    0.157272    0.217033    0.236293
    2.900000    0.229197    0.265828    0.279843
    3.000000    0.339957    0.361160    0.354885
    3.100000    0.571021    0.550771    0.386083
    3.200000    0.815969    0.765163    0.494052
    3.300000    1.085363    0.782499    0.696059
    3.400000    1.275274    0.688547    0.937049
    3.500000    1.125216    0.722639    0.957000
    3.600000    0.815187    0.725249    0.777791
    3.700000    0.691449    0.709887    0.787756
    3.800000    0.808988    0.677696    0.824950
    3.900000    0.917286    0.678340    0.743779
    4.000000    0.879183    0.773138    0.729339
    4.100000    0.879298    0.812940    0.596868
    4.200000    0.901779    0.845240    0.507057
    4.300000    0.826977    0.863229    0.567717
    4.400000    0.915431    0.871643    0.649467
    4.500000    1.088171    0.994477    0.756863
    4.600000    1.129020    1.144835    0.893102
    4.700000    1.188925    1.354404    1.023534
    4.800000    1.179071    1.537705    1.201948
    4.900000    1.246168    1.553088    1.259387
    5.000000    1.502894    1.675419    1.292197
    5.100000    1.862122    2.086895    1.566580
    5.200000    2.201223    2.371934    1.820451
    5.300000    2.517243    2.511510    1.899870
    5.400000    2.947391    2.887553    2.065715
    5.500000    3.170583    2.962059    2.179807
    5.600000    3.273854    2.790973    2.341585
    5.700000    3.457863    2.895979    2.681783
    5.800000    3.485267    2.823002    2.859087
    5.900000    3.462599    2.816398    2.959415
    6.000000    3.406962    3.182562    3.305879
    6.100000    3.323632    3.515741    3.685252
    6.200000    3.212059    3.713094    4.236599
    6.300000    3.112684    3.918543    4.157337
    6.400000    3.190273    3.956040    3.808277
    6.500000    3.254350    4.030277    3.710348
    6.600000    3.289463    4.208796    3.804888
```

### The onset and the weight

VASP's data file has the same curves more finely. Averaged over the three directions, over steps of 0.02 eV, and over each pair of arrangements, they are:

```
E (eV), at rest, pattern 1, pattern 2
1.96 0.0000 0.0000 0.0001
1.98 0.0000 0.0000 0.0002
2.00 0.0000 0.0000 0.0005
2.02 0.0000 0.0000 0.0010
2.04 0.0000 0.0001 0.0019
2.06 0.0000 0.0002 0.0034
2.08 0.0000 0.0005 0.0056
2.10 0.0000 0.0009 0.0087
2.12 0.0000 0.0016 0.0125
2.14 0.0000 0.0028 0.0168
2.16 0.0000 0.0046 0.0215
2.18 0.0000 0.0071 0.0263
2.20 0.0000 0.0104 0.0314
2.22 0.0000 0.0144 0.0372
2.24 0.0000 0.0194 0.0446
2.26 0.0000 0.0253 0.0544
2.28 0.0000 0.0319 0.0671
2.30 0.0000 0.0393 0.0824
2.32 0.0000 0.0473 0.0990
2.34 0.0000 0.0556 0.1153
2.36 0.0000 0.0639 0.1293
2.38 0.0000 0.0719 0.1397
2.40 0.0000 0.0794 0.1462
2.42 0.0000 0.0866 0.1501
2.44 0.0000 0.0937 0.1537
2.46 0.0000 0.1008 0.1595
2.48 0.0000 0.1080 0.1697
2.50 0.0000 0.1151 0.1847
2.52 0.0000 0.1215 0.2030
2.54 0.0000 0.1268 0.2221
2.56 0.0001 0.1309 0.2386
2.58 0.0002 0.1344 0.2502
2.60 0.0004 0.1381 0.2561
2.62 0.0008 0.1435 0.2569
2.64 0.0015 0.1523 0.2543
2.66 0.0027 0.1655 0.2503
2.68 0.0048 0.1838 0.2464
2.70 0.0079 0.2070 0.2436
2.72 0.0125 0.2341 0.2422
2.74 0.0188 0.2638 0.2425
2.76 0.0270 0.2942 0.2446
2.78 0.0370 0.3236 0.2489
2.80 0.0488 0.3505 0.2556
2.82 0.0622 0.3738 0.2649
2.84 0.0771 0.3931 0.2769
2.86 0.0935 0.4083 0.2913
2.88 0.1114 0.4197 0.3074
2.90 0.1310 0.4281 0.3248
2.92 0.1524 0.4341 0.3427
2.94 0.1756 0.4383 0.3605
2.96 0.2004 0.4412 0.3780
2.98 0.2266 0.4432 0.3950
3.00 0.2538 0.4448 0.4115
3.02 0.2814 0.4467 0.4281
3.04 0.3086 0.4497 0.4454
3.06 0.3347 0.4547 0.4642
3.08 0.3589 0.4626 0.4854
3.10 0.3806 0.4736 0.5096
3.12 0.3992 0.4876 0.5368
3.14 0.4145 0.5041 0.5666
3.16 0.4265 0.5218 0.5978
3.18 0.4356 0.5397 0.6285
3.20 0.4422 0.5568 0.6566
3.22 0.4474 0.5723 0.6803
3.24 0.4522 0.5859 0.6988
3.26 0.4578 0.5975 0.7131
3.28 0.4655 0.6072 0.7253
3.30 0.4766 0.6152 0.7383
3.32 0.4924 0.6224 0.7546
3.34 0.5137 0.6295 0.7751
3.36 0.5408 0.6376 0.7993
3.38 0.5727 0.6475 0.8252
3.40 0.6078 0.6598 0.8502
3.42 0.6434 0.6745 0.8720
3.44 0.6768 0.6917 0.8890
3.46 0.7058 0.7112 0.8998
3.48 0.7294 0.7328 0.9037
3.50 0.7477 0.7566 0.9004
3.52 0.7621 0.7825 0.8902
3.54 0.7751 0.8104 0.8741
3.56 0.7896 0.8397 0.8540
3.58 0.8087 0.8695 0.8324
3.60 0.8348 0.8986 0.8114
3.62 0.8690 0.9258 0.7927
3.64 0.9108 0.9497 0.7772
3.66 0.9574 0.9694 0.7654
3.68 1.0050 0.9836 0.7570
3.70 1.0493 0.9919 0.7518
3.72 1.0868 0.9939 0.7494
3.74 1.1156 0.9899 0.7487
3.76 1.1358 0.9808 0.7489
3.78 1.1488 0.9681 0.7489
3.80 1.1563 0.9534 0.7480
3.82 1.1595 0.9384 0.7463
3.84 1.1587 0.9246 0.7445
3.86 1.1530 0.9127 0.7437
3.88 1.1408 0.9029 0.7448
3.90 1.1209 0.8950 0.7480
3.92 1.0926 0.8883 0.7531
3.94 1.0565 0.8820 0.7588
3.96 1.0146 0.8753 0.7637
3.98 0.9697 0.8675 0.7662
4.00 0.9255 0.8582 0.7652
4.02 0.8850 0.8473 0.7601
4.04 0.8501 0.8356 0.7512
4.06 0.8212 0.8240 0.7397
4.08 0.7973 0.8139 0.7275
4.10 0.7766 0.8062 0.7165
4.12 0.7575 0.8014 0.7086
4.14 0.7392 0.7990 0.7049
4.16 0.7214 0.7981 0.7061
4.18 0.7046 0.7978 0.7121
4.20 0.6889 0.7976 0.7219
4.22 0.6744 0.7978 0.7344
4.24 0.6610 0.7990 0.7480
4.26 0.6482 0.8023 0.7614
4.28 0.6353 0.8083 0.7735
4.30 0.6217 0.8171 0.7840
4.32 0.6068 0.8282 0.7930
4.34 0.5903 0.8408 0.8012
4.36 0.5727 0.8542 0.8100
4.38 0.5551 0.8678 0.8210
4.40 0.5392 0.8817 0.8360
4.42 0.5273 0.8962 0.8561
4.44 0.5214 0.9120 0.8816
4.46 0.5236 0.9296 0.9117
4.48 0.5354 0.9489 0.9441
4.50 0.5579 0.9694 0.9764
4.52 0.5914 0.9902 1.0063
4.54 0.6360 1.0105 1.0329
4.56 0.6910 1.0294 1.0565
4.58 0.7548 1.0468 1.0785
4.60 0.8254 1.0630 1.1006
4.62 0.8996 1.0785 1.1241
4.64 0.9729 1.0938 1.1492
4.66 1.0394 1.1088 1.1759
4.68 1.0932 1.1235 1.2032
4.70 1.1287 1.1376 1.2302
4.72 1.1428 1.1512 1.2560
4.74 1.1360 1.1647 1.2799
4.76 1.1119 1.1792 1.3015
4.78 1.0771 1.1958 1.3205
4.80 1.0392 1.2156 1.3374
4.82 1.0053 1.2392 1.3529
4.84 0.9803 1.2667 1.3686
4.86 0.9664 1.2978 1.3860
4.88 0.9630 1.3323 1.4067
4.90 0.9679 1.3699 1.4317
4.92 0.9780 1.4103 1.4610
4.94 0.9908 1.4534 1.4940
4.96 1.0050 1.4985 1.5300
4.98 1.0211 1.5445 1.5685
5.00 1.0408 1.5903 1.6095
5.02 1.0667 1.6347 1.6535
5.04 1.1020 1.6770 1.7010
5.06 1.1494 1.7173 1.7520
5.08 1.2105 1.7562 1.8060
5.10 1.2853 1.7947 1.8615
5.12 1.3720 1.8335 1.9165
5.14 1.4665 1.8727 1.9691
5.16 1.5635 1.9119 2.0177
5.18 1.6576 1.9503 2.0612
5.20 1.7444 1.9873 2.0994
5.22 1.8221 2.0226 2.1327
5.24 1.8907 2.0568 2.1626
5.26 1.9523 2.0909 2.1913
5.28 2.0093 2.1265 2.2217
5.30 2.0641 2.1649 2.2567
5.32 2.1181 2.2070 2.2987
5.34 2.1723 2.2532 2.3486
5.36 2.2278 2.3032 2.4055
5.38 2.2856 2.3560 2.4663
5.40 2.3469 2.4098 2.5267
5.42 2.4123 2.4622 2.5818
5.44 2.4808 2.5102 2.6277
5.46 2.5498 2.5514 2.6622
5.48 2.6156 2.5838 2.6855
5.50 2.6740 2.6071 2.6998
5.52 2.7216 2.6220 2.7092
5.54 2.7565 2.6309 2.7183
5.56 2.7784 2.6367 2.7312
5.58 2.7887 2.6429 2.7506
5.60 2.7895 2.6527 2.7774
5.62 2.7832 2.6686 2.8105
5.64 2.7725 2.6921 2.8474
5.66 2.7601 2.7233 2.8846
5.68 2.7491 2.7611 2.9189
5.70 2.7420 2.8033 2.9482
5.72 2.7406 2.8474 2.9715
5.74 2.7459 2.8910 2.9893
5.76 2.7582 2.9318 3.0034
5.78 2.7772 2.9683 3.0158
5.80 2.8031 2.9994 3.0286
5.82 2.8364 3.0249 3.0434
5.84 2.8774 3.0449 3.0609
5.86 2.9259 3.0603 3.0810
5.88 2.9802 3.0723 3.1031
5.90 3.0379 3.0824 3.1259
5.92 3.0958 3.0922 3.1481
5.94 3.1512 3.1035 3.1685
5.96 3.2018 3.1184 3.1862
5.98 3.2469 3.1392 3.2010
6.00 3.2864 3.1678 3.2132
6.02 3.3212 3.2049 3.2236
6.04 3.3536 3.2499 3.2336
6.06 3.3866 3.3002 3.2449
6.08 3.4245 3.3520 3.2595
6.10 3.4713 3.4009 3.2789
6.12 3.5296 3.4435 3.3038
6.14 3.5999 3.4782 3.3333
6.16 3.6801 3.5054 3.3655
6.18 3.7667 3.5277 3.3973
6.20 3.8561 3.5488 3.4258
6.22 3.9461 3.5729 3.4488
6.24 4.0365 3.6040 3.4654
6.26 4.1278 3.6447 3.4764
6.28 4.2206 3.6963 3.4833
6.30 4.3133 3.7576 3.4883
6.32 4.4014 3.8256 3.4934
6.34 4.4772 3.8955 3.4999
6.36 4.5311 3.9613 3.5082
6.38 4.5539 4.0173 3.5181
6.40 4.5395 4.0589 3.5290
6.42 4.4871 4.0840 3.5405
6.44 4.4017 4.0929 3.5525
6.46 4.2925 4.0877 3.5651
6.48 4.1712 4.0718 3.5791
6.50 4.0483 4.0485 3.5949
6.52 3.9327 4.0202 3.6127
6.54 3.8302 3.9886 3.6322
6.56 3.7446 3.9548 3.6522
6.58 3.6790 3.9197 3.6709
6.60 3.6353 3.8846 3.6863
6.62 3.6139 3.8514 3.6966
6.64 3.6138 3.8224 3.7011
6.66 3.6314 3.7998 3.7000
```

Each is summed from zero, a row standing for 0.01 eV on either side, and the table gives the photon energy by which the area reaches each value. Areas are used since the mesh leaves spikes in the curve itself.

| Area under ε₂ from zero (eV) | Reached at rest by (eV) | At 300 K, pattern 1 (eV) | At 300 K, pattern 2 (eV) | Shift (meV) |
| --- | --- | --- | --- | --- |
| 0.01 | 2.889 | 2.415 | 2.327 | −518 ± 44 |
| 0.03 | 2.998 | 2.591 | 2.469 | −468 ± 61 |
| 0.1 | 3.191 | 2.864 | 2.769 | −374 ± 47 |
| 0.3 | 3.537 | 3.276 | 3.234 | −282 ± 21 |
| 1 | 4.306 | 4.115 | 4.130 | −184 ± 7 |
| 3 | 5.676 | 5.509 | 5.490 | −176 ± 10 |

The area in each window, in eV, shows how the motion changes the absorption there.

| Window (eV) | At rest | At 300 K |
| --- | --- | --- |
| 2.0 to 2.5 | 0.0000 | 0.0269 ± 0.0085 |
| 2.5 to 3.0 | 0.0304 | 0.1392 ± 0.0013 |
| 3.0 to 3.5 | 0.2413 | 0.3158 ± 0.0262 |
| 3.5 to 4.0 | 0.5022 | 0.4225 ± 0.0335 |
| 4.0 to 4.5 | 0.3339 | 0.4059 ± 0.0144 |
| 4.5 to 5.0 | 0.4763 | 0.6223 ± 0.0166 |
| 5.0 to 5.5 | 0.9285 | 1.0689 ± 0.0223 |
| 5.5 to 6.0 | 1.4360 | 1.4628 ± 0.0208 |
| 6.0 to 6.5 | 1.9911 | 1.7761 ± 0.0637 |

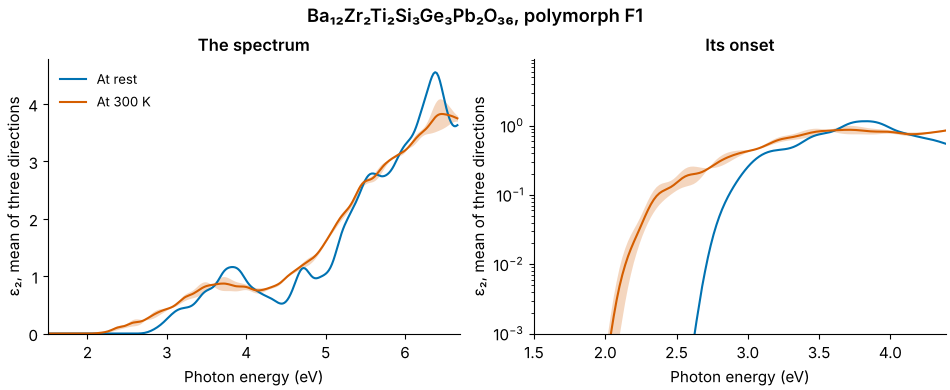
The imaginary part of the permittivity in a supercell of 60 atoms, at rest and displaced as at 300 K, on a linear and a logarithmic scale. The shading spans the two pairs of arrangements. Both curves have the same Gaussian smearing of 0.1 eV.

### Limits

The mesh's least gap at rest is 2.69 eV, against 2.69 eV at the wave vectors where the gap's shift is followed. A mesh this coarse can leave false peaks in either curve, and no finer one was tried.

The smallest areas can follow the smearing's tail and each arrangement's outermost levels, whose least gaps on the mesh are 2.38, 2.20, 2.30 and 2.15 eV. Those depend on the supercell's size, so these shifts aren't the gap's.

Electrons and holes don't interact, the gap is that of r²SCAN+rVV10, and spin–orbit coupling, thermal expansion and polar waves longer than the supercell are left out.

The bars are half the difference between two pairs of arrangements, and at least one in the last digit. They cover sampling alone, and two pairs can agree by chance.

The displacements are those of PET-MAD's harmonic phonons, and DFT's restoring work on them is 1.04 times the harmonic one.

### Wall time and hardware

VASP, r²SCAN+rVV10, self-consistent density and optical spectrum of a supercell of 60 atoms: a median of 12 min of wall time each (11 to 24 over 5 runs, to the nearest minute), on 60 virtual x86-64 CPUs of shared hosts, with one rank on each or on every other one
